# Growing a film: the amorphous limit and substrates: Ba4SnW3O14, polymorph S1

The nominal charges in Ba4SnW3O14 are Ba +2, Sn +2, W +6 and O -2.

Five copies of S1, of 110 atoms each, were melted in the learned potential at 3200 K, which is superheated and no melting point, and held there for 8 ps. Each liquid was relaxed as it stood, and also cooled from 2400 to 640 K at 55 K/ps and then relaxed.

To melt it, the crystal was expanded and heated in steps. The slowest element's mean square displacement in each step, as the median of the five, and then in each held liquid over its second half:
```
1200 K  0.46 Å²
1600 K  0.81 Å²
2000 K  1.07 Å²
2500 K  1.81 Å²
3200 K  4.30 Å²
in the liquids: 6.5 10.2 3.7 5.9 3.6 Å²
```

Energies in meV/atom at 0 K. Strongest Bragg peak (S1 has 0.83; above 0.5 not counted as a glass). Share of the nominal anions bonded to another one.
```
melt  quench   E - E(S1)  V/V(S1)  Bragg peak  paired anions
   1  at once      +92.3     1.17        0.15           0.00
   2  at once      +94.8     1.17        0.15           0.00
   3  at once     +102.1     1.19        0.19           0.00
   4  at once     +112.0     1.13        0.13           0.00
   5  at once      +83.0     1.21        0.12           0.00
   1  cooled       +64.5     1.19        0.12           0.00
   2  cooled       +75.9     1.23        0.11           0.00
   3  cooled       +94.3     1.24        0.16           0.00
   4  cooled       +70.0     1.24        0.14           0.00
   5  cooled       +65.8     1.26        0.19           0.00
at once: 5 glasses, lowest +83.0, mean +96.8, standard deviation 10.9
cooled: 5 glasses, lowest +64.5, mean +74.1, standard deviation 12.1
```

The samples are small and were cooled in picoseconds, so a real amorphous film would lie lower, and the limit is an upper bound. The standard deviation is between melts, and leaves out the error of the potential. Only lattices were compared, with nothing calculated of the interface or of reactions at it. Matches in large cells often arise by chance.

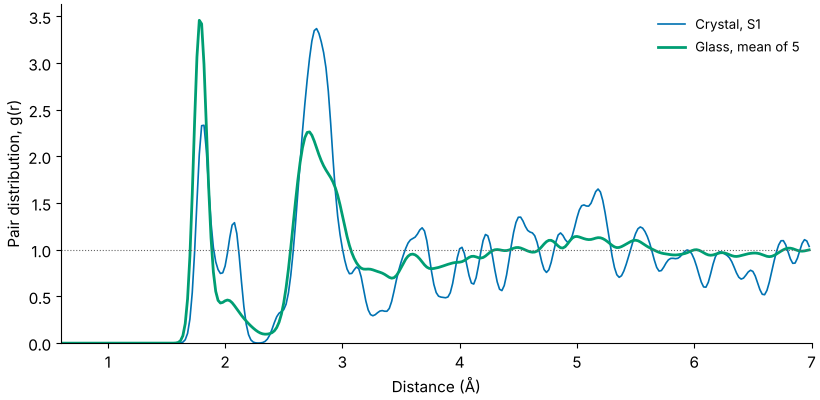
The pair distribution of all atoms in S1 and in the cooled glasses, broadened by 0.05 Å.

Each close polymorph's matches follow. Planes are indexed in the conventional cell on the first line, and a positive strain stretches the film.

```
S1: Cm, a b c 8.480 11.583 7.177, angles 90.0 107.8 90.0, from DFT
substrate  face        film plane  cells, film:substrate  area (Å²)  film's strains (%)
InP        (1 1 0)     (0 0 1)                       1:2       49.0  +1.64 -1.83
MgO        (1 1 0)     (0 0 1)                       1:4       49.6  +2.23 -1.26
Cu         (1 1 1)     (0 2 1)                      1:14       76.9  +2.89 -1.67
AlN        (0 0 0 1)   (1 1 0)                      2:12      100.0  +1.24 -2.57
Pt         (1 1 1)     (0 0 1)                      2:15      100.2  +2.75 -0.67
LiF        (0 0 1)     (0 0 1)                      2:12       94.9  -0.51 -2.88
substrates that match: 8 of 29, the first 6 shown
```

```
S5: Cm, a b c 8.517 11.575 7.174, angles 90.0 107.3 90.0, from DFT
substrate  face        film plane  cells, film:substrate  area (Å²)  film's strains (%)
InP        (1 1 0)     (0 0 1)                       1:2       49.0  +1.71 -2.26
MgO        (1 1 0)     (0 0 1)                       1:4       49.6  +2.31 -1.69
Cu         (1 1 1)     (0 2 1)                      1:14       76.9  +2.40 -1.73
AlN        (0 0 0 1)   (1 1 0)                      2:12      100.0  +0.95 -2.43
Pt         (1 1 1)     (0 0 1)                      2:15      100.2  +2.79 -1.07
LaAlO3     (0 0 0 1)   (1 1 0)                       2:4       99.2  +0.56 -2.80
substrates that match: 8 of 29, the first 6 shown
```

```
S2: Cm, a b c 8.516 11.556 14.326, angles 90.0 107.2 90.0, from DFT
substrate  face        film plane  cells, film:substrate  area (Å²)  film's strains (%)
InP        (1 1 0)     (0 0 1)                       1:2       49.0  +1.88 -2.24
MgO        (1 1 0)     (0 0 1)                       1:4       49.6  +2.47 -1.68
LiF        (0 0 1)     (0 0 1)                      2:12       94.9  -0.93 -2.65
Pt         (1 1 1)     (0 0 1)                      2:15      100.2  +2.95 -1.05
substrates that match: 4 of 29
```

```
S3: Cm, a b c 8.485 11.580 14.294, angles 90.0 106.9 90.0, from DFT
substrate  face        film plane  cells, film:substrate  area (Å²)  film's strains (%)
InP        (1 1 0)     (0 0 1)                       1:2       49.0  +1.67 -1.89
MgO        (1 1 0)     (0 0 1)                       1:4       49.6  +2.26 -1.32
Pt         (1 1 1)     (0 0 1)                      2:15      100.2  +2.77 -0.73
LiF        (0 0 1)     (0 0 1)                      2:12       94.9  -0.57 -2.86
substrates that match: 4 of 29
```

```
S9: P1, a b c 8.481 9.205 9.235, angles 95.7 103.4 103.3, from DFT
substrate  face        film plane  cells, film:substrate  area (Å²)  film's strains (%)
Cu         (1 1 1)     (0 0 1)                      1:14       76.9  +2.84 -1.63
SiC        (0 0 0 1)   (1 -1 0)                     1:12       98.2  +1.09 -0.84
InP        (1 1 0)     (0 1 -1)                      1:4       98.0  +1.34 -1.84
MgO        (1 1 0)     (0 1 -1)                      1:8       99.2  +1.93 -1.27
AlN        (0 0 0 1)   (1 -1 0)                     1:12      100.0  +2.00 +0.05
substrates that match: 5 of 29
```

```
F1: P1, a b c 7.202 7.280 13.990, angles 97.6 102.8 101.3, from DFT, at this ordering's positions with shared sites taken as one
substrate  face        film plane  cells, film:substrate  area (Å²)  film's strains (%)
InP        (1 1 0)     (0 1 0)                       1:4       98.0  +2.52 -2.69
Pt         (1 1 1)     (1 0 -1)                     1:15      100.2  +2.38 -3.00
substrates that match: 2 of 29
```

```
S20: Cm, a b c 8.793 11.578 7.209, angles 90.0 108.6 90.0, from DFT
substrate  face        film plane  cells, film:substrate  area (Å²)  film's strains (%)
Cu         (1 1 1)     (0 2 1)                      1:14       76.9  -0.53 -1.88
MgO        (0 0 1)     (0 0 1)                      2:12      105.2  +2.27 +1.01
LiF        (0 0 1)     (0 1 0)                      2:15      118.6  +1.29 -2.54
substrates that match: 3 of 29
```

```
S22: P1, a b c 5.819 7.186 8.535, angles 72.2 89.5 89.7, from DFT
substrate  face        film plane  cells, film:substrate  area (Å²)  film's strains (%)
InP        (1 1 0)     (0 1 0)                       1:2       49.0  +1.22 -2.52
MgO        (1 1 0)     (0 1 0)                       1:4       49.6  +1.81 -1.96
MgAl2O4    (0 0 1)     (0 1 0)                       2:3       97.5  +0.31 -2.10
ZnO        (0 0 0 1)   (0 1 0)                      2:11       99.4  +2.23 -2.08
Ge         (0 0 1)     (0 1 0)                       2:6       95.9  -0.54 -2.93
Al2O3      (0 0 0 1)   (1 0 0)                       2:6      117.2  +1.86 -1.48
substrates that match: 6 of 29
```

```
S16: C2, a b c 9.208 11.004 13.772, angles 90.0 105.0 90.0, from DFT
substrate  face        film plane  cells, film:substrate  area (Å²)  film's strains (%)
InP        (1 1 0)     (1 1 0)                       1:4       98.0  +0.72 -0.12
MgO        (1 1 0)     (1 1 0)                       1:8       99.2  +1.30 +0.46
AlN        (0 0 0 1)   (0 0 1)                      2:12      100.0  +1.04 -2.37
LaAlO3     (0 0 0 1)   (0 0 1)                       2:4       99.2  +0.65 -2.74
Pt         (1 1 1)     (1 1 0)                      1:15      100.2  +2.88 +0.01
MgF2       (1 1 0)     (1 1 1)                       1:6      118.1  +1.40 -1.71
substrates that match: 6 of 29
```

```
S19: P1, a b c 8.876 9.195 9.293, angles 96.6 103.1 104.3, from DFT
substrate  face        film plane  cells, film:substrate  area (Å²)  film's strains (%)
Cu         (1 1 1)     (0 0 1)                      1:14       76.9  -1.02 -1.82
SiC        (0 0 0 1)   (1 -1 0)                     1:12       98.2  -0.10 -0.79
AlN        (0 0 0 1)   (1 -1 0)                     1:12      100.0  +0.79 +0.10
CaF2       (1 1 0)     (1 0 -1)                      1:5      103.6  +2.96 +1.10
substrates that match: 4 of 29
```

```
S74: P1, a b c 7.427 7.538 14.575, angles 76.3 75.6 85.1, from DFT
substrate  face        film plane  cells, film:substrate  area (Å²)  film's strains (%)
BaF2       (1 1 0)     (1 0 1)                       1:4      107.5  +0.89 -1.45
Au         (1 1 1)     (1 0 1)                      1:15      109.3  +1.91 -0.79
Cu         (1 1 1)     (0 0 1)                      2:21      115.3  +1.80 +1.51
substrates that match: 3 of 29
```

```
S69: Cc, a b c 11.042 10.153 14.606, angles 90.0 110.3 90.0, from DFT
substrate  face        film plane  cells, film:substrate  area (Å²)  film's strains (%)
BaF2       (1 1 0)     (1 1 -1)                      1:4      107.5  +2.38 -1.97
Cu         (1 1 1)     (0 0 1)                      2:21      115.3  +2.11 +0.71
substrates that match: 2 of 29
```

Those substrates' conventional cells, in Å, as relaxed in r²SCAN+rVV10:
```
InP      F-43m     5.887 5.887 5.887
MgO      Fm-3m     4.187 4.187 4.187
Cu       Fm-3m     3.561 3.561 3.561
AlN      P6_3mc    3.101 3.101 4.969
Pt       Fm-3m     3.929 3.929 3.929
LiF      Fm-3m     3.977 3.977 3.977
LaAlO3   R-3c      5.351 5.351 13.075
SiC      P6_3mc    3.074 3.074 10.063
MgAl2O4  Fd-3m     8.064 8.064 8.064
ZnO      P6_3mc    3.231 3.231 5.201
Ge       Fd-3m     5.654 5.654 5.654
Al2O3    R-3c      4.750 4.750 12.962
MgF2     P4_2/mnm  4.595 4.595 3.030
CaF2     Fm-3m     5.413 5.413 5.413
BaF2     Fm-3m     6.166 6.166 6.166
Au       Fm-3m     4.103 4.103 4.103
```
